# Compression and biaxial strain: Dy3Au4F13, polymorph S1

The nominal charges in Dy3Au4F13 are Dy +3, Au +1 and F -1.

## Compression and biaxial strain of Dy3Au4F13, polymorph S1

The elastic constants hold for small strains. These calculations go further, to see how the crystal stiffens under pressure, which of its bonds give way, and what it would cost to hold it to a substrate. They also follow its gap.

### The set-up

The settings and the unstrained structure are those of the elastic constants: VASP with plane waves up to 600 eV and r²SCAN+rVV10, in a cell of 40 atoms with a 10×6×3 k-mesh. There is no spin polarisation or spin–orbit coupling. The 4f electrons of Dy are frozen in the core, as in the trivalent ion, so any moment of theirs, its coupling to strain and any change of valence are left out. Normal stresses first have the finite basis's offset taken off, which the strained cells put at 0.346 GPa, with tension positive, times the unstrained volume over the cell's own. The unstrained cell keeps a stress of -0.040 -0.049 -0.038 0.000 -0.001 0.000 GPa, with tension positive and in the order xx, yy, zz, yz, xz, xy. All pressures, stresses and energies here are counted from the unstrained cell's. A gap is the least over the k-mesh and the two k-points at which an earlier k-mesh had its band edges, so an edge that moved elsewhere, or to another k-point that was equivalent before the strain, would be missed. The k-points are in the calculated cell's reciprocal vectors. A relaxation starts from a guess in the open learned potential PET-OMat, as far as that stays near the start, and DFT takes it to forces under 10 meV/Å, or 20 after eight points. One that doesn't get there may end by repeating its best geometry. For each point the listings have VASP's last cycle, its energy in eV and its stress, and then the largest force. The stress is in kbar, in the order xx, yy, zz, xy, yz, zx, and is positive in compression, so a tenth of the mean of the first three is a pressure in GPa. The unstrained cell's last point was:

```
DAV:  14    -0.779046334624E+03    0.27649E-09   -0.33534E-09 17880   0.410E-04
   1 F= -.77904633E+03 E0= -.77904633E+03  d E =0.000000E+00
  in kB      -3.06432    -2.96521    -3.08209     0.00000     0.00000     0.00625
```

### Under pressure

At each pressure the cell and the atoms relax to the least enthalpy, E + PV. The cell keeps its atoms and whatever symmetry it has, so a transition that needs a larger or less symmetric one would not show. Space groups are those found within 0.01 Å.

At a target of 1.50 GPa the points were:

```
point 1
DAV:  10    -0.779014016500E+03   -0.10713E-05   -0.14595E-05 37215   0.236E-02
   1 F= -.77901402E+03 E0= -.77901402E+03  d E =0.000000E+00
  in kB      10.91740    11.06988    11.13653     0.00000     0.00000     0.00672
  largest force 10.9 meV/Å
point 2
DAV:   7    -0.779009474798E+03   -0.73467E-06   -0.94264E-06 36360   0.282E-02
   1 F= -.77900947E+03 E0= -.77900947E+03  d E =0.000000E+00
  in kB      11.73028    11.82522    11.70930     0.00000     0.00000     0.00382
  largest force 4.5 meV/Å
```

The last point's cell, positions and forces are:

```
  volume of cell :      528.40
      direct lattice vectors                 reciprocal lattice vectors
     4.281200953 -0.000000000  0.000529551     0.233575977 -0.000000000  0.027009638
     0.000000000  6.646650126  0.000000000     0.000000000  0.150451728  0.000000000
    -2.147248306  0.000000000 18.569135032    -0.000006661  0.000000000  0.053852034

 POSITION                                       TOTAL-FORCE (eV/Angst)
 -----------------------------------------------------------------------------------
      1.67511      2.08733     15.82598        -0.000196     -0.000060      0.001729
      1.68137      1.23594      2.62934        -0.000181      0.000194     -0.002082
      3.80511      4.62089      3.67311        -0.000706      0.000514     -0.001904
     -0.48223      5.34884     14.78147        -0.000480     -0.000569      0.001832
     -1.61504      5.40033     17.96076         0.000372     -0.000160      0.000623
     -1.61504      1.24632     17.96076         0.000372      0.000160      0.000623
      2.67274      2.07694      0.49438         0.000454     -0.000265     -0.000442
      2.67274      4.56971      0.49438         0.000454      0.000265     -0.000442
      0.41623      3.32333      1.41169         0.000298      0.000000     -0.001233
      0.40989      0.00000     17.04265         0.000218      0.000000      0.001253
      3.80511      2.02576      3.67311        -0.000706     -0.000514     -0.001904
     -0.48223      1.29781     14.78147        -0.000480      0.000569      0.001832
     -1.23364      0.00000     11.32236         0.000367      0.000000     -0.000050
      1.77325      0.00000     13.75130         0.000812     -0.000000      0.001988
      0.30590      1.35966      5.99689         0.000484     -0.000072     -0.001061
      0.30590      5.28699      5.99689         0.000484      0.000072     -0.001061
      2.37011      3.32333     13.52888         0.000177      0.000000      0.001770
      1.68137      5.41071      2.62934        -0.000181     -0.000194     -0.002082
      0.30045      1.96359     12.45710         0.000393      0.000324      0.000984
      3.05177      3.32333      7.13021         0.000586     -0.000000      0.000260
     -0.32371      3.32333     16.78095        -0.000585     -0.000000      0.001337
      3.96394      0.00000      1.67419        -0.000792      0.000000     -0.001354
      1.77974      3.32333      4.70377         0.000800      0.000000     -0.002950
      1.67511      4.55932     15.82598        -0.000196      0.000060      0.001729
      0.30045      4.68306     12.45710         0.000393     -0.000324      0.000984
      2.37545      0.00000      4.92430         0.000265     -0.000000     -0.001562
      0.25831      0.00000      3.88180         0.000188     -0.000000      0.002372
      0.25298      3.32333     14.57236        -0.000003     -0.000000     -0.002547
      1.88181      0.00000      0.70850         0.000076      0.000000      0.000965
      1.87528      3.32333     17.74667         0.000121     -0.000000     -0.000620
     -1.75607      0.00000     16.04463         0.000151     -0.000000     -0.002478
      2.53100      3.32333      2.40997         0.000306     -0.000000      0.002612
      0.26064      0.00000     12.55069         0.000027     -0.000000      0.000163
      0.26608      3.32333      5.90293         0.000142      0.000000      0.000805
      2.31378      3.32333     11.34391        -0.000432      0.000000     -0.000035
      0.16421      0.00000      8.79573        -0.000533      0.000000     -0.003455
      2.28437      1.66195      9.22609        -0.000879      0.001436     -0.001116
      2.28437      4.98470      9.22609        -0.000879     -0.001436     -0.001116
      2.31560      0.00000      7.10922        -0.000360     -0.000000      0.001117
      0.16405      3.32333      9.65732        -0.000352      0.000000      0.004521
 -----------------------------------------------------------------------------------
    total drift:                               -0.006518     -0.000000      0.004539
```

At a target of 4.00 GPa the points were:

```
point 1
DAV:  10    -0.778839102844E+03   -0.87176E-06   -0.16831E-05 38880   0.251E-02
   1 F= -.77883910E+03 E0= -.77883910E+03  d E =0.000000E+00
  in kB      34.51198    34.68557    35.03805     0.00000     0.00000     0.00478
  largest force 31.5 meV/Å
point 2
DAV:   8    -0.778815364223E+03    0.11035E-05   -0.44853E-06 27090   0.238E-02
   1 F= -.77881536E+03 E0= -.77881536E+03  d E =0.000000E+00
  in kB      36.97760    37.12817    36.97613     0.00000     0.00000     0.02198
  largest force 19.8 meV/Å
point 3
DAV:   9    -0.778806720043E+03   -0.72180E-06   -0.44892E-06 31845   0.259E-02
   1 F= -.77880672E+03 E0= -.77880672E+03  d E =0.000000E+00
  in kB      37.84892    37.93833    37.63776     0.00000     0.00000    -0.02636
  largest force 12.4 meV/Å
point 4
DAV:   8    -0.778818080243E+03    0.79566E-06   -0.13380E-06 25155   0.283E-02
   1 F= -.77881808E+03 E0= -.77881808E+03  d E =0.000000E+00
  in kB      36.67491    36.76153    36.65606     0.00000     0.00000     0.01266
  largest force 21.4 meV/Å
point 5
DAV:   8    -0.778814380408E+03   -0.14963E-05   -0.24513E-06 23895   0.164E-02
   1 F= -.77881438E+03 E0= -.77881438E+03  d E =0.000000E+00
  in kB      37.08580    37.14118    36.94679     0.00000     0.00000    -0.01234
  largest force 27.0 meV/Å
point 6
DAV:   7    -0.778825697039E+03   -0.12811E-06   -0.75985E-06 34905   0.273E-02
   1 F= -.77882570E+03 E0= -.77882570E+03  d E =0.000000E+00
  in kB      35.75776    35.68821    35.70787     0.00000     0.00000     0.01075
  largest force 26.0 meV/Å
point 7
DAV:   7    -0.778819088406E+03   -0.40503E-06   -0.32961E-06 24195   0.200E-02
   1 F= -.77881909E+03 E0= -.77881909E+03  d E =0.000000E+00
  in kB      36.40006    36.45139    36.38307     0.00000     0.00000     0.02349
  largest force 9.5 meV/Å
point 8
DAV:   7    -0.778814421291E+03   -0.18840E-06   -0.17649E-06 21600   0.143E-02
   1 F= -.77881442E+03 E0= -.77881442E+03  d E =0.000000E+00
  in kB      36.90544    37.00097    36.90517     0.00000     0.00000     0.00727
  largest force 6.8 meV/Å
```

The last point's cell, positions and forces are:

```
  volume of cell :      517.09
      direct lattice vectors                 reciprocal lattice vectors
     4.245720542  0.000000000  0.000143009     0.235530364 -0.000000000  0.027244970
     0.000000000  6.610692787  0.000000000    -0.000000000  0.151270076  0.000000000
    -2.131109950 -0.000000000 18.423257972    -0.000001828  0.000000000  0.054279005

 POSITION                                       TOTAL-FORCE (eV/Angst)
 -----------------------------------------------------------------------------------
      1.67140      2.07651     15.68480        -0.000595      0.000036     -0.000253
      1.67971      1.22884      2.62415        -0.001240      0.000114      0.000706
      3.78982      4.58582      3.66613        -0.001203     -0.000282      0.001001
     -0.46448      5.32996     14.64257        -0.000253      0.000325     -0.000651
     -1.61174      5.37284     17.82030        -0.000900      0.000060      0.000208
     -1.61174      1.23786     17.82030        -0.000900     -0.000060      0.000208
      2.64230      2.06749      0.48894        -0.001126      0.000075      0.000207
      2.64230      4.54320      0.48894        -0.001126     -0.000075      0.000207
      0.40971      3.30535      1.41026        -0.000914      0.000000      0.000499
      0.40133      0.00000     16.89819        -0.000952      0.000000     -0.000089
      3.78982      2.02487      3.66613        -0.001203      0.000282      0.001001
     -0.46448      1.28073     14.64257        -0.000253     -0.000325     -0.000651
     -1.26401      0.00000     11.22763         0.000122      0.000000      0.000154
      1.77228      0.00000     13.61432        -0.001033      0.000000     -0.000714
      0.29892      1.34287      5.97642        -0.001660      0.000535     -0.000314
      0.29892      5.26783      5.97642        -0.001660     -0.000535     -0.000314
      2.35149      3.30535     13.42609         0.000630      0.000000      0.000314
      1.67971      5.38185      2.62415        -0.001240     -0.000114      0.000706
      0.29046      1.96248     12.33219        -0.000145     -0.000815      0.000424
      2.99085      3.30535      7.08212        -0.001120      0.000000     -0.000117
     -0.31659      3.30535     16.64223        -0.000679      0.000000      0.000033
      3.93751      0.00000      1.66654        -0.001204      0.000000      0.000534
      1.78112      3.30535      4.69491        -0.002243      0.000000      0.000184
      1.67140      4.53418     15.68480        -0.000595     -0.000036     -0.000253
      0.29046      4.64821     12.33219        -0.000145      0.000815      0.000424
      2.35945      0.00000      4.88197        -0.001807      0.000000      0.000089
      0.25778      0.00000      3.87043        -0.000640      0.000000     -0.000149
      0.25000      3.30535     14.43806        -0.001033      0.000000      0.000681
      1.86570      0.00000      0.70608        -0.000888      0.000000     -0.000086
      1.85741      3.30535     17.60291        -0.001095      0.000000      0.000093
     -1.74380      0.00000     15.90485        -0.000933      0.000000      0.000430
      2.51005      3.30535      2.40406        -0.000834      0.000000     -0.000179
      0.25019      0.00000     12.42863         0.000983      0.000000      0.000214
      0.25908      3.30535      5.88056        -0.002241      0.000000     -0.002525
      2.29354      3.30535     11.25367         0.004149      0.000000      0.001247
      0.15844      0.00000      8.75186         0.004996      0.000000     -0.002154
      2.25984      1.65272      9.15407         0.004815     -0.000179     -0.000391
      2.25984      4.95797      9.15407         0.004815      0.000179     -0.000391
      2.29703      0.00000      7.05479         0.004584      0.000000     -0.001076
      0.15807      3.30535      9.55750         0.006768      0.000000      0.000744
 -----------------------------------------------------------------------------------
    total drift:                                0.003995      0.000000     -0.013390
```

Its bands cross the Fermi level, so it has no gap.

At a target of 7.00 GPa the points were:

```
point 1
DAV:  10    -0.778469778071E+03   -0.52918E-06   -0.18990E-05 42045   0.261E-02
   1 F= -.77846978E+03 E0= -.77846978E+03  d E =0.000000E+00
  in kB      62.78851    63.07505    63.85052     0.00000     0.00000    -0.01150
  largest force 50.3 meV/Å
point 2
DAV:  10    -0.778410230780E+03    0.77631E-06   -0.68537E-07 21540   0.152E-02
   1 F= -.77841023E+03 E0= -.77841023E+03  d E =0.000000E+00
  in kB      66.80053    67.01146    66.85458     0.00000     0.00000     0.02876
  largest force 9.7 meV/Å
```

The last point's cell, positions and forces are:

```
  volume of cell :      505.34
      direct lattice vectors                 reciprocal lattice vectors
     4.209497004 -0.000000000  0.000656418     0.237553793  0.000000000  0.027450506
    -0.000000000  6.572105365  0.000000000     0.000000000  0.152158242  0.000000000
    -2.110695873  0.000000000 18.265740112    -0.000008537 -0.000000000  0.054746316

 POSITION                                       TOTAL-FORCE (eV/Angst)
 -----------------------------------------------------------------------------------
      1.66646      2.06502     15.53512         0.000478      0.000315      0.001356
      1.67096      1.22118      2.61770        -0.000282     -0.000362     -0.001626
      3.76698      4.54923      3.65895        -0.000484     -0.000234      0.000670
     -0.44680      5.30878     14.49449         0.000255      0.000279     -0.000110
     -1.61247      5.34419     17.66986        -0.001056      0.000266      0.000375
     -1.61247      1.22792     17.66986        -0.001056     -0.000266      0.000375
      2.60277      2.05824      0.48319        -0.001242      0.000134     -0.000873
      2.60277      4.51387      0.48319        -0.001242     -0.000134     -0.000873
      0.39525      3.28605      1.40902        -0.000888      0.000000     -0.000681
      0.38984      0.00000     16.74367        -0.000526      0.000000      0.000836
      3.76698      2.02287      3.65895        -0.000484      0.000234      0.000670
     -0.44680      1.26333     14.49449         0.000255     -0.000279     -0.000110
      2.91959      0.00000     11.12759         0.000057      0.000000     -0.000588
      1.77243      0.00000     13.47212         0.002248      0.000000      0.001058
      0.29029      1.32534      5.95311        -0.002241      0.000483      0.000177
      0.29029      5.24676      5.95311        -0.002241     -0.000483      0.000177
      2.33478      3.28605     13.31513        -0.000355      0.000000      0.000581
      1.67096      5.35093      2.61770        -0.000282      0.000362     -0.001626
      0.28694      1.96061     12.19962        -0.001372      0.000887     -0.000158
      2.92310      3.28605      7.02728         0.000419      0.000000      0.000096
     -0.31159      3.28605     16.49266        -0.000795      0.000000      0.001708
      3.90300      0.00000      1.66016        -0.000816      0.000000     -0.002042
      1.77623      3.28605      4.68177         0.000957      0.000000     -0.001638
      1.66646      4.50709     15.53512         0.000478     -0.000315      0.001356
      0.28694      4.61149     12.19962        -0.001372     -0.000887     -0.000158
      2.33807      0.00000      4.83677        -0.000433      0.000000     -0.000871
      0.25191      0.00000      3.85663        -0.001211      0.000000      0.000872
      0.24802      3.28605     14.29547        -0.001182      0.000000     -0.001187
      1.84371      0.00000      0.70317         0.000248      0.000000      0.001246
      1.83803      3.28605     17.44988         0.000309      0.000000     -0.001299
     -1.73273      0.00000     15.75491        -0.000445      0.000000     -0.003016
      2.48157      3.28605      2.39785        -0.000449      0.000000      0.002813
      0.24434      0.00000     12.29846        -0.002854      0.000000     -0.000284
      0.24761      3.28605      5.85455        -0.003431      0.000000      0.001061
      2.30061      3.28605     11.15702         0.004222      0.000000     -0.001376
      0.18171      0.00000      8.70276         0.003433      0.000000      0.006653
      2.26543      1.64231      9.07674         0.004306     -0.000929      0.002025
      2.26543      4.92980      9.07674         0.004306      0.000929      0.002025
      2.30227      0.00000      6.99490         0.003472      0.000000      0.002024
      0.18205      3.28605      9.44805         0.001298      0.000000     -0.009638
 -----------------------------------------------------------------------------------
    total drift:                                0.012154      0.000000     -0.008123
```

Its bands cross the Fermi level, so it has no gap.

Together, the points are:

| pressure (GPa) | volume (Å³/atom) | energy (meV/atom) | a, b, c (Å) | space group | Au–F (Å) | Dy–F (Å) |
| --- | --- | --- | --- | --- | --- | --- |
| 0.000 | 13.403 | 0.00 | 4.3055, 6.6712, 18.7889 | Pm | 1.9989 | 2.3123 |
| 1.484 | 13.210 | 0.92 | 4.2812, 6.6467, 18.6929 | Pm | 1.9967 | 2.3040 |
| 4.010 | 12.927 | 5.80 | 4.2457, 6.6107, 18.5461 | Pm | 1.9932 | 2.2912 |
| 7.014 | 12.633 | 15.90 | 4.2095, 6.5721, 18.3873 | Ama2 | 1.9886 | 2.2776 |

By 7.01 GPa the crystal's lengths have changed by -1.95% on average, and its mean bond lengths by -0.52% for Au–F and -1.50% for Dy–F. The columns of bonds follow the same pairs of atoms at every pressure, those that at rest are within 1.2 times an atom's nearest distance and under 1 Å longer than the sum of the covalent radii, or else under 1.1 times that sum, counting only a cation's distances to anions, and leaving out any over 1.4 times the shortest of its kind.

The Birch–Murnaghan equation of third order is P = (3K/2)(x⁷ − x⁵)[1 + (3/4)(K′ − 4)(x² − 1)], with x = (V₀/V)^(1/3). With V₀ held at 13.403 Å³/atom, a fit to 4 points gives K = 99.2 ± 1.1 GPa and K′ = 6.09 ± 0.43, where the error bars are the standard errors of the fit. It returns the pressures 0.000 1.500 3.999 7.017 GPa, and misses none by more than 0.016. A single crystal under pressure has the same stress everywhere, so K should equal Reuss's bound from the elastic tensor, which is 99.7 GPa.

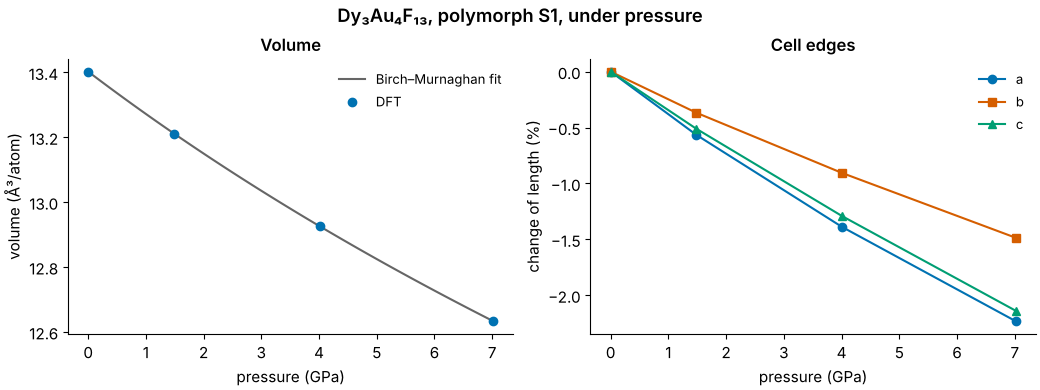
The volume of polymorph S1 against pressure (left), and the change in its cell's edges (right). That is the conventional Pm cell of these runs, whose a, b and c at rest are 4.31, 6.67 and 18.79 Å. At 7.01 GPa the volume is 5.7% smaller than at rest.

### As a strained film

The (0 0 1) planes are the lattice's most widely spaced, with the normal (0.00, 0.00, 1.00), and are the one orientation tried for a film. That plane is stretched or squeezed equally in all directions, as a substrate would hold it, with a positive misfit for a stretch, while the atoms, the thickness and the tilt of the cell's third axis relax. The cell is bulk crystal, with no surface or interface.

At a misfit of -2.0% the points were:

```
point 1
DAV:  10    -0.778819228223E+03    0.13599E-07   -0.90324E-06 34590   0.217E-02
   1 F= -.77881923E+03 E0= -.77881923E+03  d E =0.000000E+00
  in kB      25.92627    32.30353    -5.94488     0.00000     0.00000    -0.01920
  largest force 50.3 meV/Å
point 2
DAV:  10    -0.778821246131E+03    0.14285E-06   -0.70336E-06 30540   0.224E-02
   1 F= -.77882125E+03 E0= -.77882125E+03  d E =0.000000E+00
  in kB      27.24880    34.78561    -2.96836     0.00000     0.00000     0.01992
  largest force 11.6 meV/Å
point 3
DAV:   7    -0.778821284723E+03    0.47828E-06   -0.10826E-05 38745   0.303E-02
   1 F= -.77882128E+03 E0= -.77882128E+03  d E =0.000000E+00
  in kB      27.13529    34.65338    -3.22694     0.00000     0.00000     0.01246
  largest force 4.2 meV/Å
```

The last point's cell, positions and forces are:

```
  volume of cell :      525.94
      direct lattice vectors                 reciprocal lattice vectors
     4.219430605  0.000000000  0.000790759     0.236993875 -0.000000000  0.026292833
     0.000000000  6.537741500  0.000000000    -0.000000000  0.152958021  0.000000000
    -2.115185857 -0.000000000 19.065502886    -0.000009830  0.000000000  0.052449663

 POSITION                                       TOTAL-FORCE (eV/Angst)
 -----------------------------------------------------------------------------------
      1.66480      2.05166     16.25976        -0.000271      0.000012      0.001836
      1.66925      1.21725      2.68879        -0.000072      0.000047     -0.001693
      3.76081      4.53475      3.77493         0.000126      0.000035     -0.001879
     -0.46274      5.27163     15.17350        -0.000042     -0.000025      0.001903
     -1.62133      5.31119     18.43950        -0.000159     -0.000027      0.000776
     -1.62133      1.22655     18.43950        -0.000159      0.000027      0.000776
      2.60330      2.04234      0.50888        -0.000119     -0.000008     -0.000401
      2.60330      4.49540      0.50888        -0.000119      0.000008     -0.000401
      0.39229      3.26887      1.44480         0.000035      0.000000     -0.000985
      0.38755      0.00000     17.50363         0.000011      0.000000      0.000979
      3.76081      2.00299      3.77493         0.000126     -0.000035     -0.001879
     -0.46274      1.26612     15.17350        -0.000042      0.000025      0.001903
     -1.20792      0.00000     11.62913         0.000033      0.000000      0.000343
      1.75046      0.00000     14.12033        -0.000048      0.000000      0.001563
      0.29083      1.31213      6.13198         0.000216     -0.000284     -0.000513
      0.29083      5.22561      6.13198         0.000216      0.000284     -0.000513
      2.33963      3.26887     13.88764         0.000071      0.000000      0.001181
      1.66925      5.32049      2.68879        -0.000072     -0.000047     -0.001693
      0.28760      1.95674     12.81540         0.000053      0.000412      0.000460
      3.01404      3.26887      7.31833         0.000060      0.000000     -0.000392
     -0.32403      3.26887     17.22805        -0.000088      0.000000      0.001310
      3.90022      0.00000      1.72067        -0.000087      0.000000     -0.001192
      1.75511      3.26887      4.82891         0.000350      0.000000     -0.001631
      1.66480      4.48609     16.25976        -0.000271     -0.000012      0.001836
      0.28760      4.58100     12.81540         0.000053     -0.000412      0.000460
      2.34266      0.00000      5.05861         0.000105      0.000000     -0.001321
      0.27520      0.00000      3.98476         0.000274      0.000000      0.000561
      0.27178      3.26887     14.96255         0.000347      0.000000     -0.000427
      1.80982      0.00000      0.73799         0.000394      0.000000      0.000234
      1.80458      3.26887     18.21074         0.000463      0.000000     -0.000653
     -1.70899      0.00000     16.49261         0.000610      0.000000     -0.001206
      2.51475      3.26887      2.45551         0.000483      0.000000      0.001115
      0.25755      0.00000     12.89657        -0.000804      0.000000      0.001279
      0.26096      3.26887      6.05114        -0.001270      0.000000     -0.001630
      2.29802      3.26887     11.66571        -0.000645      0.000000      0.000250
      0.17714      0.00000      8.97255        -0.000103      0.000000     -0.004160
      2.27323      1.63441      9.47299         0.000303     -0.000378      0.000060
      2.27323      4.90333      9.47299         0.000303      0.000378      0.000060
      2.29966      0.00000      7.28036        -0.000972      0.000000      0.000273
      0.17680      3.26887      9.97324         0.000714      0.000000      0.003408
 -----------------------------------------------------------------------------------
    total drift:                               -0.008448     -0.000000     -0.015277
```

Its bands cross the Fermi level, so it has no gap.

At a misfit of +2.0% the points were:

```
point 1
DAV:  10    -0.778853542152E+03   -0.69146E-06   -0.85418E-06 33795   0.194E-02
   1 F= -.77885354E+03 E0= -.77885354E+03  d E =0.000000E+00
  in kB     -25.58255   -34.75306    -1.27830     0.00000     0.00000     0.03916
  largest force 47.4 meV/Å
point 2
DAV:  10    -0.778855071716E+03   -0.20405E-06   -0.94457E-06 32355   0.214E-02
   1 F= -.77885507E+03 E0= -.77885507E+03  d E =0.000000E+00
  in kB     -26.47861   -35.32916    -2.94898     0.00000     0.00000    -0.02053
  largest force 5.8 meV/Å
```

The last point's cell, positions and forces are:

```
  volume of cell :      547.13
      direct lattice vectors                 reciprocal lattice vectors
     4.391652406  0.000000000 -0.000176761     0.227705828  0.000000000  0.027431124
    -0.000000000  6.804588100  0.000000000     0.000000000  0.146959667  0.000000000
    -2.205623821 -0.000000000 18.308888514     0.000002198  0.000000000  0.054618545

 POSITION                                       TOTAL-FORCE (eV/Angst)
 -----------------------------------------------------------------------------------
      1.68030      2.14058     15.62046        -0.000381      0.000428      0.002320
      1.69181      1.26153      2.57490        -0.000403     -0.000352     -0.002399
      3.86760      4.75801      3.58157        -0.001225      0.000779     -0.003074
     -0.53589      5.44855     14.61301        -0.000816     -0.000931      0.002520
     -1.59893      5.52807     17.70551        -0.000241     -0.000213      0.000928
     -1.59893      1.27652     17.70551        -0.000241      0.000213      0.000928
      2.80262      2.12568      0.48959        -0.000189     -0.000204     -0.000841
      2.80262      4.67890      0.48959        -0.000189      0.000204     -0.000841
      0.47676      3.40229      1.38153        -0.001866      0.000000     -0.001154
      0.46646      0.00000     16.81326        -0.001716      0.000000      0.002388
      3.86760      2.04658      3.58157        -0.001225     -0.000779     -0.003074
     -0.53589      1.35603     14.61301        -0.000816      0.000931      0.002520
     -1.21843      0.00000     11.16669        -0.000286      0.000000      0.001364
      1.79202      0.00000     13.59381         0.000633      0.000000      0.000766
      0.33600      1.43297      5.89528         0.002224      0.000443     -0.000642
      0.33600      5.37162      5.89528         0.002224     -0.000443     -0.000642
      2.42707      3.40229     13.33853        -0.000604      0.000000      0.000514
      1.69181      5.54306      2.57490        -0.000403      0.000352     -0.002399
      0.32401      1.96934     12.29931         0.002023     -0.000161     -0.000022
      3.18539      3.40229      7.02795         0.000117      0.000000     -0.001014
     -0.34765      3.40229     16.55673        -0.000237      0.000000      0.001978
      4.05468      0.00000      1.63835         0.000231      0.000000     -0.001676
      1.80439      3.40229      4.60116         0.000480      0.000000     -0.001801
      1.68030      4.66401     15.62046        -0.000381     -0.000428      0.002320
      0.32401      4.83525     12.29931         0.002023      0.000161     -0.000022
      2.43901      0.00000      4.85649        -0.000354      0.000000      0.000086
      0.24700      0.00000      3.80015        -0.000656      0.000000      0.001125
      0.23616      3.40229     14.39475        -0.001457      0.000000     -0.000714
      1.98148      0.00000      0.68626         0.000908      0.000000      0.001423
      1.97138      3.40229     17.50858         0.000868      0.000000     -0.001322
     -1.81597      0.00000     15.82507        -0.000220      0.000000     -0.004963
      2.58666      3.40229      2.36993        -0.000108      0.000000      0.004555
      0.27453      0.00000     12.39632        -0.005501      0.000000     -0.000909
      0.28652      3.40229      5.79816        -0.004993      0.000000      0.001187
      2.32834      3.40229     11.16974        -0.000665      0.000000      0.004042
      0.13318      0.00000      8.68298         0.000971      0.000000      0.001088
      2.29766      1.70151      9.09700         0.002490      0.000250     -0.000276
      2.29766      5.10308      9.09700         0.002490     -0.000250     -0.000276
      2.33165      0.00000      7.02518         0.001935      0.000000     -0.002448
      0.13231      3.40229      9.51212         0.005558      0.000000     -0.001540
 -----------------------------------------------------------------------------------
    total drift:                                0.008146      0.000000      0.007199
```

The stress that the unstrained cell keeps does work on any strain, which would favour one sign. So the strain energy is the energy less V₀ σ₀:ε, where ε is the whole strain of the relaxed cell. Together, the points are:

| misfit (%) | energy (meV/atom) | strain energy (meV/atom) | from the elastic tensor (meV/atom) | mean tension in the plane (GPa) | strain along the normal (%) | space group |
| --- | --- | --- | --- | --- | --- | --- |
| -2.0 | 5.63 | 5.55 | 5.19 | -3.398 | 2.15 | Ama2 |
| 0.0 | 0.00 | 0.00 | 0.00 | 0.000 | 0.00 | Pm |
| 2.0 | 4.78 | 4.87 | 5.19 | 2.796 | -1.91 | Pm |

The elastic tensor gives this plane a biaxial modulus M of 155.2 GPa, an energy of M e² per volume, and a strain along the normal of -1.01 e. The strain energies depart from that as the response stops being linear.

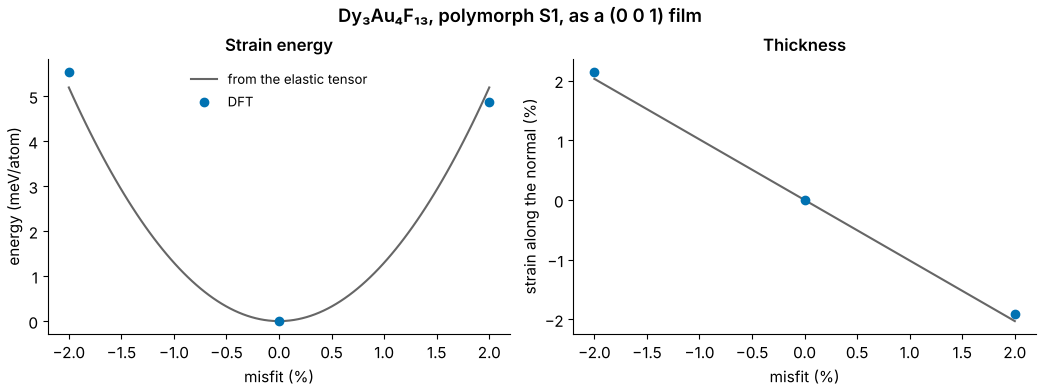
The strain energy of polymorph S1 when its (0 0 1) plane is stretched or squeezed equally in all directions (left), and its strain along the normal (right). The grey lines are what the elastic tensor predicts.

### How far to trust it

The error bars are those of the fits, and leave out the functional's error and the effect of temperature. These runs follow this polymorph alone, in its own cell and symmetry, so they would miss most transitions.
